# The gap against temperature: Zr5Se4Xe12N24Cl12, polymorph S41

The nominal charges in Zr5Se4Xe12N24Cl12 are Zr +4, Se +4, Xe +4, N -3 and Cl -1.

## The gap against temperature of Zr5Se4Xe12N24Cl12 in polymorph S41

Structure: S41 (P1), 57 atoms

Atoms move even at 0 K, and that moves the band edges. The shift is found here by freezing the motion. In a supercell every phonon is given its root mean square amplitude at a temperature, with a random sign, and DFT gives the levels of that one arrangement. Each pattern of signs is calculated forward and reversed, which cancels every term that is odd in the displacements, and several patterns show how much is left of the cross terms between modes. The same signs serve at every temperature. Freezing the atoms is sound between levels that lie far more than a phonon's energy apart, and is rough for closer ones.

The levels are from VASP with r²SCAN+rVV10 at a cutoff of 500 eV. The density is summed at the one wave vector (¼, ¼, ¼) of the supercell, which can split degenerate levels a little, and the wave vectors of the band edges are added with no weight. The weighted point alone sets the Fermi level, so the occupations that VASP prints at the others mean nothing, and the edges are found by counting bands. Only differences from the same supercell at rest are used. A single edge's shift is measured from the cell's mean electrostatic potential, and only the gap's is free of that reference.

### The supercells and their phonons

A displaced supercell samples only the phonons whose waves fit it, so it should be wide in every direction. Among the multiples of the cell of its size, the roundest was taken. There is no smaller one to check it against.

| Supercell | Atoms | Rows, in the cell's vectors | Lengths (Å) | Volume (Å³) |
| --- | --- | --- | --- | --- |
| Main | 57 | 1 0 0; 0 1 0; 0 0 1 | 10.45, 13.34, 13.69 | 1816 |

The phonons come from PET-MAD, a potential learned from r²SCAN, which is the one meant here unless another is named, by displacements of 0.02 Å at DFT's lattice. Relaxed in it, the atoms moved by up to 0.56 Å, to another structure, so its curvatures were taken at DFT's own positions, where its forces reach 1.14 eV/Å. All of that took 54 s of wall time on 16 virtual x86-64 CPUs (Intel(R) Xeon(R) Processor), loading included. The main supercell has 168 modes besides the translations, of which 3 lie under 0.25 THz or are imaginary and are given no amplitude. Their frequencies in THz are:

```
2.37i 0.40i 0.30i 0.31 0.40 0.45 0.51 0.53 0.58 0.62 0.64 0.67 0.68 0.71 0.73 0.78
0.80 0.81 0.81 0.84 0.85 0.86 0.91 0.91 0.93 0.96 0.96 0.97 1.01 1.03 1.04 1.07
1.08 1.11 1.15 1.15 1.16 1.19 1.20 1.23 1.25 1.30 1.31 1.32 1.33 1.35 1.38 1.39
1.39 1.41 1.43 1.47 1.50 1.51 1.55 1.61 1.68 1.71 1.73 1.80 1.81 1.82 1.86 1.90
1.98 2.02 2.06 2.10 2.11 2.15 2.16 2.22 2.27 2.35 2.35 2.38 2.45 2.48 2.51 2.57
2.62 2.73 2.77 2.82 2.90 3.06 3.11 3.13 3.21 3.32 3.36 3.40 3.47 3.52 3.54 3.65
3.80 3.89 4.01 4.02 4.08 4.20 4.27 4.37 4.44 4.46 4.52 4.55 4.58 4.70 4.83 4.85
4.88 4.89 4.95 5.04 5.10 5.14 5.17 5.22 5.26 5.29 5.34 5.45 5.50 5.53 5.62 5.71
5.73 5.88 6.00 6.07 6.19 6.40 6.42 6.54 6.83 7.05 7.23 7.26 7.50 7.80 7.85 7.97
8.10 8.34 9.02 9.08 9.46 9.57 10.83 10.90 11.14 11.21 11.31 11.42 69.92 69.95 70.75 70.98
71.07 71.16 71.21 71.24 71.28 71.28 71.37 71.42
```

A mode of angular frequency ω has the mean square amplitude σ² = (ħ/2ω) coth(ħω/2kT), in coordinates weighted by the square root of the mass. Summed over the modes, that gives each element's root mean square displacement along one axis, in pm:

| T (K) | N | Cl | Se | Zr | Xe |
| --- | --- | --- | --- | --- | --- |
| 0 | 11.6 | 6.8 | 4.8 | 4.4 | 6.5 |
| 75 | 18.7 | 10.3 | 7.7 | 7.4 | 13.6 |
| 150 | 25.6 | 13.9 | 10.5 | 10.1 | 19.1 |
| 300 | 35.9 | 19.4 | 14.6 | 14.2 | 26.9 |
| 600 | 50.6 | 27.4 | 20.6 | 20.0 | 38.0 |

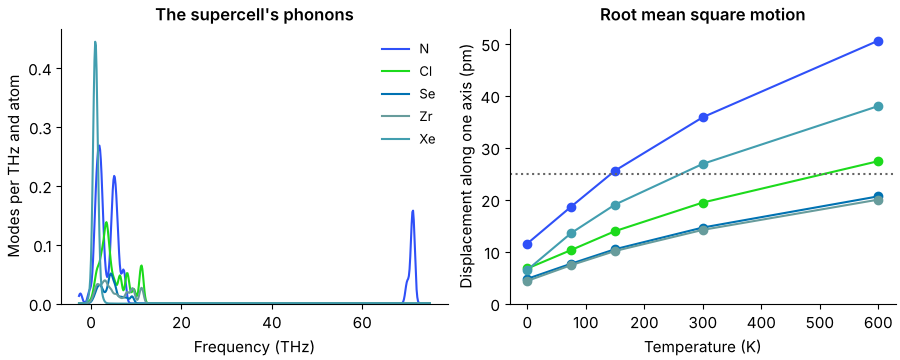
The phonons from which the supercell of 57 atoms is displaced, divided among the elements by their shares of each mode's kinetic energy (left), and each element's harmonic motion (right). Temperatures at which any element passes the dotted line aren't used.

Harmonic motion is taken as a guide only up to 25 pm, and the supercells are displaced as at 0 K.

### The main supercell, of 57 atoms

At rest its 384 electrons fill 192 bands. VASP's settings, its cycles and its levels round the gap were:

```
ENCUT = 500
EDIFF = 1.71e-05
NBANDS = 244
ISMEAR = 0
SIGMA = 0.02
METAGGA = R2SCAN
LUSE_VDW = True
BPARAM = 11.95
CPARAM = 0.0093
ISYM = -1
```

```
       N       E                     dE             d eps       ncg     rms          rms(c)
DAV:   1    -0.784559663418E+03   -0.78456E+03   -0.12018E+01  1650   0.116E+01    0.390E+00
DAV:   2    -0.784289279431E+03    0.27038E+00   -0.72414E-01  2070   0.251E+00    0.237E+00
DAV:   3    -0.784286392330E+03    0.28871E-02   -0.15239E-01  2055   0.918E-01    0.122E+00
DAV:   4    -0.784285275329E+03    0.11170E-02   -0.33705E-02  2040   0.467E-01    0.251E-01
DAV:   5    -0.784284812083E+03    0.46325E-03   -0.82410E-03  2085   0.204E-01    0.128E-01
DAV:   6    -0.784284529114E+03    0.28297E-03   -0.10547E-03  1995   0.840E-02    0.743E-02
DAV:   7    -0.784284199231E+03    0.32988E-03   -0.37674E-04  1905   0.682E-02    0.180E-02
DAV:   8    -0.784284139776E+03    0.59455E-04   -0.29861E-04  1860   0.359E-02    0.201E-02
DAV:   9    -0.784284110229E+03    0.29547E-04   -0.89512E-05  1635   0.259E-02    0.953E-03
DAV:  10    -0.784284085964E+03    0.24264E-04   -0.31109E-05  1320   0.255E-02    0.519E-03
DAV:  11    -0.784284088722E+03   -0.27578E-05   -0.59363E-05  1275   0.150E-02    0.840E-03
DAV:  12    -0.784284088456E+03    0.26651E-06   -0.57021E-06   915   0.961E-03
   1 F= -.78428409E+03 E0= -.78428409E+03  d E =-.596202E-62
```

```
 k-point     2 :       0.3333    0.0000   -0.5000
  band No.  band energies     occupation
    187      -2.4039      2.00000
    188      -2.3645      2.00000
    189      -2.3341      2.00000
    190      -1.8743      2.00000
    191      -1.8290      2.00000
    192      -1.6857      2.00000
    193       0.4817      0.00000
    194       0.9307      0.00000
    195       1.1924      0.00000
    196       1.4381      0.00000
    197       1.5045      0.00000
    198       1.6738      0.00000
 k-point     3 :       0.3333    0.0000    0.0000
  band No.  band energies     occupation
    187      -2.4013      2.00000
    188      -2.3629      2.00000
    189      -2.3210      2.00000
    190      -1.8740      2.00000
    191      -1.8268      2.00000
    192      -1.6948      2.00000
    193       0.4816      0.00000
    194       0.9311      0.00000
    195       1.1926      0.00000
    196       1.4387      0.00000
    197       1.5045      0.00000
    198       1.6735      0.00000
```

In the supercell's zone the valence edge lies at (0.333, 0, −0.5), and the conduction edge at (0.333, 0, 0). The gap at rest is 0.4816 − (−1.6857) = 2.1673 eV, the energy is −784.2841 eV, and the root mean square force 0.033 eV/Å.

Vibrations mix levels that are closer than a phonon's energy, which here reaches 295 meV. So each edge is followed as the mean of a group of levels, cut off at the widest spacing that starts within 100 meV of the edge and ends beyond 35 meV. That is one level for the valence edge, at −1.6857 eV, and one level for the conduction edge, at 0.4816 eV. Their separation at rest is 2.1673 eV, and its change is taken as the gap's shift.

#### Main supercell at 0 K

Pattern 1, forward: 12 cycles, energy −782.9496 eV, root mean square force 1.859 eV/Å.

```
 k-point     2 :       0.3333    0.0000   -0.5000
  band No.  band energies     occupation
    187      -2.3945      2.00000
    188      -2.3253      2.00000
    189      -2.2789      2.00000
    190      -1.8761      2.00000
    191      -1.8292      2.00000
    192      -1.6849      2.00000
    193       0.4985      0.00000
    194       0.9501      0.00000
    195       1.2473      0.00000
    196       1.4733      0.00000
    197       1.4813      0.00000
    198       1.6343      0.00000
 k-point     3 :       0.3333    0.0000    0.0000
  band No.  band energies     occupation
    187      -2.3868      2.00000
    188      -2.3322      2.00000
    189      -2.2630      2.00000
    190      -1.8764      2.00000
    191      -1.8262      2.00000
    192      -1.6957      2.00000
    193       0.4986      0.00000
    194       0.9507      0.00000
    195       1.2473      0.00000
    196       1.4736      0.00000
    197       1.4816      0.00000
    198       1.6345      0.00000
```

Pattern 1, reversed: 12 cycles, energy −782.4489 eV, root mean square force 2.095 eV/Å.

```
 k-point     2 :       0.3333    0.0000   -0.5000
  band No.  band energies     occupation
    187      -2.3749      2.00000
    188      -2.3204      2.00000
    189      -2.2570      2.00000
    190      -1.8641      2.00000
    191      -1.8029      2.00000
    192      -1.6524      2.00000
    193       0.4436      0.00000
    194       0.8566      0.00000
    195       1.1065      0.00000
    196       1.3809      0.00000
    197       1.4717      0.00000
    198       1.5431      0.00000
 k-point     3 :       0.3333    0.0000    0.0000
  band No.  band energies     occupation
    187      -2.3583      2.00000
    188      -2.3111      2.00000
    189      -2.2539      2.00000
    190      -1.8627      2.00000
    191      -1.8007      2.00000
    192      -1.6596      2.00000
    193       0.4432      0.00000
    194       0.8566      0.00000
    195       1.1071      0.00000
    196       1.3815      0.00000
    197       1.4718      0.00000
    198       1.5420      0.00000
```

Pattern 2, forward: 12 cycles, energy −782.9860 eV, root mean square force 1.671 eV/Å.

```
 k-point     2 :       0.3333    0.0000   -0.5000
  band No.  band energies     occupation
    187      -2.3173      2.00000
    188      -2.2479      2.00000
    189      -2.2078      2.00000
    190      -1.9394      2.00000
    191      -1.8114      2.00000
    192      -1.6806      2.00000
    193       0.4467      0.00000
    194       0.8813      0.00000
    195       1.1349      0.00000
    196       1.3140      0.00000
    197       1.4461      0.00000
    198       1.4773      0.00000
 k-point     3 :       0.3333    0.0000    0.0000
  band No.  band energies     occupation
    187      -2.3067      2.00000
    188      -2.2526      2.00000
    189      -2.1922      2.00000
    190      -1.9373      2.00000
    191      -1.8093      2.00000
    192      -1.6909      2.00000
    193       0.4466      0.00000
    194       0.8815      0.00000
    195       1.1348      0.00000
    196       1.3144      0.00000
    197       1.4458      0.00000
    198       1.4775      0.00000
```

Pattern 2, reversed: 12 cycles, energy −782.6245 eV, root mean square force 1.965 eV/Å.

```
 k-point     2 :       0.3333    0.0000   -0.5000
  band No.  band energies     occupation
    187      -2.4105      2.00000
    188      -2.3974      2.00000
    189      -2.2345      2.00000
    190      -1.8792      2.00000
    191      -1.7678      2.00000
    192      -1.6116      2.00000
    193       0.4893      0.00000
    194       0.9264      0.00000
    195       1.2167      0.00000
    196       1.4190      0.00000
    197       1.5270      0.00000
    198       1.7527      0.00000
 k-point     3 :       0.3333    0.0000    0.0000
  band No.  band energies     occupation
    187      -2.4052      2.00000
    188      -2.3938      2.00000
    189      -2.2384      2.00000
    190      -1.8809      2.00000
    191      -1.7689      2.00000
    192      -1.6159      2.00000
    193       0.4894      0.00000
    194       0.9267      0.00000
    195       1.2172      0.00000
    196       1.4195      0.00000
    197       1.5270      0.00000
    198       1.7532      0.00000
```

Pattern 3, forward: 12 cycles, energy −782.7635 eV, root mean square force 1.900 eV/Å.

```
 k-point     2 :       0.3333    0.0000   -0.5000
  band No.  band energies     occupation
    187      -2.3986      2.00000
    188      -2.3650      2.00000
    189      -2.2768      2.00000
    190      -1.9622      2.00000
    191      -1.8115      2.00000
    192      -1.6242      2.00000
    193       0.3935      0.00000
    194       0.8656      0.00000
    195       1.1492      0.00000
    196       1.3864      0.00000
    197       1.4563      0.00000
    198       1.6555      0.00000
 k-point     3 :       0.3333    0.0000    0.0000
  band No.  band energies     occupation
    187      -2.3893      2.00000
    188      -2.3476      2.00000
    189      -2.2739      2.00000
    190      -1.9583      2.00000
    191      -1.8191      2.00000
    192      -1.6265      2.00000
    193       0.3934      0.00000
    194       0.8660      0.00000
    195       1.1490      0.00000
    196       1.3868      0.00000
    197       1.4566      0.00000
    198       1.6556      0.00000
```

Pattern 3, reversed: 12 cycles, energy −782.6880 eV, root mean square force 1.841 eV/Å.

```
 k-point     2 :       0.3333    0.0000   -0.5000
  band No.  band energies     occupation
    187      -2.3450      2.00000
    188      -2.2925      2.00000
    189      -2.2535      2.00000
    190      -1.9575      2.00000
    191      -1.7513      2.00000
    192      -1.5878      2.00000
    193       0.5687      0.00000
    194       0.9692      0.00000
    195       1.1782      0.00000
    196       1.4550      0.00000
    197       1.5419      0.00000
    198       1.6611      0.00000
 k-point     3 :       0.3333    0.0000    0.0000
  band No.  band energies     occupation
    187      -2.3314      2.00000
    188      -2.2928      2.00000
    189      -2.2441      2.00000
    190      -1.9541      2.00000
    191      -1.7562      2.00000
    192      -1.5927      2.00000
    193       0.5685      0.00000
    194       0.9695      0.00000
    195       1.1788      0.00000
    196       1.4552      0.00000
    197       1.5419      0.00000
    198       1.6605      0.00000
```

| Pattern | Separation, forward (eV) | Reversed (eV) | Their mean (eV) | Less that at rest (meV) | Valence edge's shift (meV) | Conduction edge's shift (meV) |
| --- | --- | --- | --- | --- | --- | --- |
| 1 | 2.1835 | 2.0956 | 2.1395 | −27.8 | +17.1 | −10.7 |
| 2 | 2.1272 | 2.1010 | 2.1141 | −53.2 | +39.6 | −13.6 |
| 3 | 2.0176 | 2.1563 | 2.0869 | −80.4 | +79.7 | −0.6 |

The mean shift of the gap is −53.8 meV, with a standard error of 15.2 meV over the 3 patterns.

### Wider groups of levels

Displacements also make the edge's levels repel those a little further out. That narrows the gap in the real crystal too, but a supercell holds only a few of those levels, and one that happens to lie close can push far too hard. In a flat band the outermost level is also just that of the site which the displacements favour most. The mean of a wider group, cut off at the widest spacing between 0.15 and 0.35 eV from the edge, has none of these effects among its own levels, real or not, though it keeps those with deeper ones, and may take in other bands that move differently. Its difference from the edge's own shift is counted as an error. In the main supercell the wide groups have 3 and 1 of the valence and conduction levels, whose means lie 2.2779 eV apart at rest.

| Supercell | T (K) | Pattern | Separation, forward (eV) | Reversed (eV) | Their mean less that at rest (meV) |
| --- | --- | --- | --- | --- | --- |
| Main | 0 | 1 | 2.2953 | 2.2163 | −22.1 |
| Main | 0 | 2 | 2.2571 | 2.2423 | −28.3 |
| Main | 0 | 3 | 2.1927 | 2.3340 | −14.6 |

### The amplitudes against DFT's forces

The displaced supercells also test the amplitudes. DFT's forces F do the work W = −F·u against the displacements u, which for harmonic motion is twice the energy E above rest. So 2E − W/2 is the quadratic part of DFT's energy, which should equal the potential's harmonic energy, and W/2 − E is the quartic part.

| T (K) | Pattern | Potential's harmonic energy (eV) | E, mean of the pair (eV) | W, mean of the pair (eV) | Quadratic part (eV) | Quartic part (eV) |
| --- | --- | --- | --- | --- | --- | --- |
| 0 | 1 | 1.437 | 1.585 | 3.478 | 1.431 | 0.154 |
| 0 | 2 | 1.437 | 1.479 | 3.076 | 1.420 | 0.059 |
| 0 | 3 | 1.437 | 1.558 | 3.328 | 1.453 | 0.105 |

The mean work over twice the potential's mean harmonic energy is r = 1.146 at 0 K. A ratio above 1, from either part, means that DFT's own amplitudes would be smaller. Their squares, and with them the shift, go as 1/√r at 0 K and nearer to 1/r when warm.

### Polar waves longer than the supercell

A periodic supercell holds no wave longer than itself, and so misses the long-range field of those longitudinal optical phonons, which binds a free electron and a free hole. That part is added by Fröhlich's model, to lowest order, over a sphere of wave vectors with the volume of the supercell's zone. Its radius is q = (6π²/1816)^(1/3) = 0.3195 Å⁻¹. A phonon of energy ħω and strength s moves an edge of mass m into the gap by s (e²k/π) [(n + 1) arctan(q/k) + (n/2) ln|(q − k)/(q + k)|], where k = √(2mω/ħ), n is its Bose occupation and e² = 14.400 eV Å. The second term, for absorption, works against the first, so this part need not grow on warming. Its singularity at q = k is rounded off over a tenth of k.

The phonons and strengths are the poles of the inverse of the direction-averaged permittivity, from this structure's Born charges, modes at Γ and electronic permittivity, ε∞ = 2.549. Those three are taken from the calculation of the permittivity and Born charges, by perturbation theory and finite displacements. The strengths add up to 0.0966, which is 1/ε∞ less the inverse of the permittivity summed over the safely real modes alone. The bands' curvatures are second differences of VASP's r²SCAN levels in the relaxed structure, at each edge and 0.05 Å⁻¹ to either side of it:

| Inverse mass (1/mₑ) | Along x | Along y | Along z |
| --- | --- | --- | --- |
| Holes | 0.231 | 0.042 | 0.105 |
| Electrons | 0.388 | 0.005 | 0.005 |

The masses are the inverses of these, and are capped at 50 electron masses. An inverse mass under 0.1 means that the level moves by under 1 meV over that step, or the wrong way, so it shows little more than that the band is flat there. The formula is averaged over 400 directions d, along each of which the inverse mass is the sum of d²/m over x, y and z.

| Phonon (meV) | Strength s | Hole at 0 K (meV) | Electron at 0 K (meV) |
| --- | --- | --- | --- |
| 2.89 | 0.0001 | 0.1 | 0.1 |
| 4.09 | 0.0002 | 0.1 | 0.1 |
| 4.67 | 0.0001 | 0.1 | 0.1 |
| 4.76 | 0.0002 | 0.1 | 0.1 |
| 5.14 | 0.0001 | 0.1 | 0.1 |
| 5.32 | 0.0002 | 0.1 | 0.1 |
| 5.47 | 0.0001 | 0.1 | 0.1 |
| 5.62 | 0.0001 | 0.1 | 0.1 |
| 6.18 | 0.0002 | 0.1 | 0.1 |
| 6.20 | 0.0001 | 0.1 | 0.1 |
| 8.00 | 0.0002 | 0.1 | 0.2 |
| 8.25 | 0.0001 | 0.1 | 0.1 |
| 8.88 | 0.0002 | 0.2 | 0.2 |
| 9.66 | 0.0004 | 0.3 | 0.3 |
| 9.73 | 0.0002 | 0.2 | 0.2 |
| 10.17 | 0.0003 | 0.2 | 0.2 |
| 10.75 | 0.0002 | 0.1 | 0.1 |
| 10.92 | 0.0001 | 0.1 | 0.1 |
| 11.95 | 0.0002 | 0.2 | 0.2 |
| 12.19 | 0.0003 | 0.2 | 0.2 |
| 13.04 | 0.0015 | 1.3 | 1.3 |
| 13.12 | 0.0004 | 0.4 | 0.4 |
| 13.63 | 0.0002 | 0.1 | 0.1 |
| 13.91 | 0.0002 | 0.1 | 0.1 |
| 14.15 | 0.0002 | 0.2 | 0.2 |
| 14.50 | 0.0005 | 0.4 | 0.4 |
| 14.90 | 0.0001 | 0.1 | 0.1 |
| 15.08 | 0.0005 | 0.4 | 0.4 |
| 15.26 | 0.0013 | 1.2 | 1.2 |
| 16.08 | 0.0002 | 0.1 | 0.1 |
| 17.54 | 0.0026 | 2.4 | 2.5 |
| 18.17 | 0.0002 | 0.1 | 0.2 |
| 18.30 | 0.0012 | 1.1 | 1.2 |
| 18.44 | 0.0007 | 0.7 | 0.7 |
| 19.00 | 0.0001 | 0.1 | 0.1 |
| 19.08 | 0.0013 | 1.3 | 1.3 |
| 21.13 | 0.0035 | 3.4 | 3.5 |
| 22.29 | 0.0001 | 0.1 | 0.1 |
| 23.73 | 0.0012 | 1.2 | 1.2 |
| 23.93 | 0.0101 | 10.1 | 10.3 |
| 24.59 | 0.0030 | 3.0 | 3.1 |
| 24.71 | 0.0004 | 0.4 | 0.4 |
| 25.70 | 0.0031 | 3.2 | 3.2 |
| 26.63 | 0.0208 | 21.4 | 21.7 |
| 27.23 | 0.0056 | 5.7 | 5.8 |
| 27.37 | 0.0023 | 2.4 | 2.5 |
| 28.00 | 0.0002 | 0.2 | 0.2 |
| 33.39 | 0.0032 | 3.5 | 3.5 |
| 33.91 | 0.0003 | 0.3 | 0.3 |
| 34.01 | 0.0032 | 3.5 | 3.5 |
| 36.04 | 0.0044 | 4.9 | 4.9 |
| 37.73 | 0.0038 | 4.2 | 4.2 |
| 40.67 | 0.0043 | 4.8 | 4.8 |
| 45.92 | 0.0002 | 0.2 | 0.2 |
| 46.31 | 0.0020 | 2.3 | 2.3 |
| 47.05 | 0.0006 | 0.6 | 0.6 |
| 47.31 | 0.0019 | 2.2 | 2.2 |
| 47.57 | 0.0008 | 0.9 | 0.9 |
| 48.76 | 0.0069 | 8.0 | 8.1 |
| Sum | 0.0966 | 99.1 | 100.9 |

Both edges move into the gap, so its shift is minus their sum. A band isn't parabolic over the whole sphere, so the sum is repeated with every mass halved and doubled, and the larger change is its error bar.

| T (K) | Shift of the gap (meV) | With the masses halved | Doubled | Error bar |
| --- | --- | --- | --- | --- |
| 0 | −199.9 | −168.9 | −227.1 | 31.0 |

Fröhlich's coupling constant, the sum of s e²k/2ħω averaged over directions, is 6.68 for holes and 7.92 for electrons with these masses. Thermally averaged masses and one effective phonon would give other constants.

### Thermal expansion

The gap's change with volume hasn't been calculated, so the shifts are at a fixed lattice.

### Error bars and the sum

The sampling error is the standard error over the patterns. The error from the choice of levels is the difference from the wide groups' mean shifts, of −21.6 meV at 0 K. The error from the amplitudes is the shift times |1/√r − 1| at 0 K, and times |1/r − 1| above.

| T (K) | Sampling (meV) | Choice of levels (meV) | Supercell's size, by the wider groups (meV) | Amplitudes (meV) | In quadrature (meV) | DFT's restoring work over the harmonic one |
| --- | --- | --- | --- | --- | --- | --- |
| 0 | 15.2 | 32.1 | not tested | 3.5 | 35.7 | 1.15 |

The parts add up as follows, and their bars in quadrature.

| T (K) | In the supercell (meV) | By longer polar waves (meV) | In all (meV) |
| --- | --- | --- | --- |
| 0 | −54 ± 36 | −200 ± 31 | −254 ± 47 |

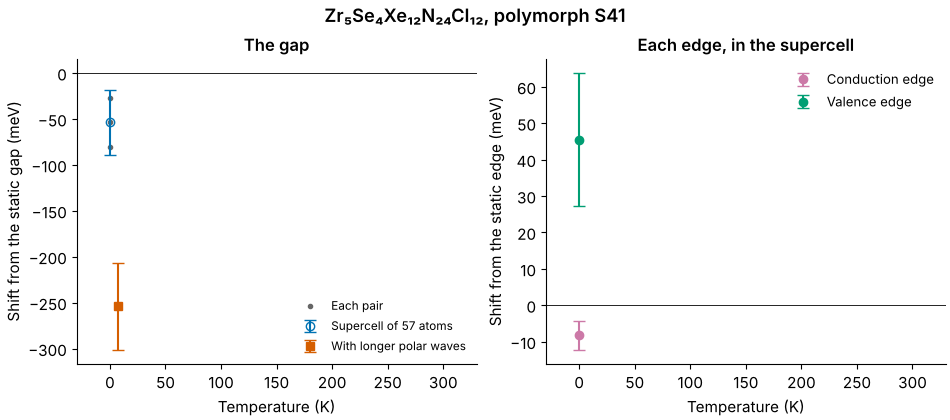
The gap's shift from its value with the atoms at rest, with its error bars (left), and each edge's shift in the main supercell, with its standard error (right). Points of one temperature are set a little apart.

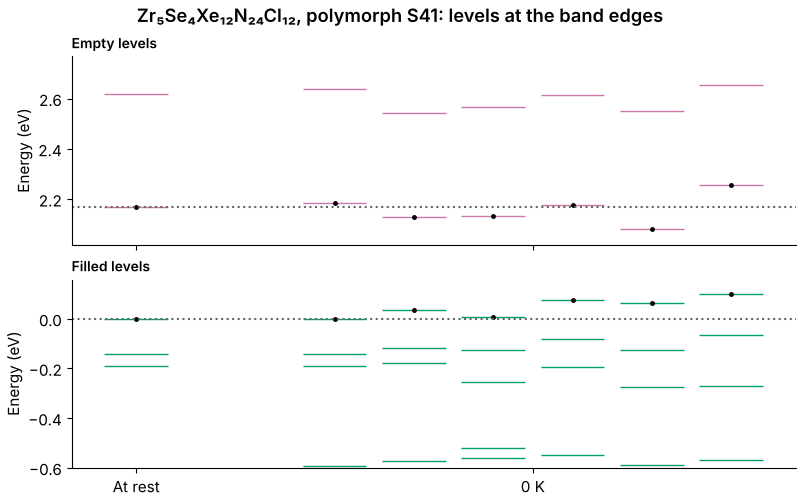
The levels at each band edge's wave vector in the main supercell, at rest and in each displaced arrangement that is used, measured from the highest filled level at rest. Black dots are the means that stand for the edges, and the dotted lines are those at rest.

### Limits



3 of the supercell's 168 modes are imaginary or under 0.25 THz in the potential. They are given no amplitude, so their part of the harmonic shift is missing and no bar covers it.

The potential has no minimum at this structure, as relaxing moved its atoms by up to 0.56 Å. Its curvatures were taken at DFT's positions, where its forces reach 1.14 eV/Å, and no dynamics was run in it.

Fröhlich's coupling constant is 6.7 for holes and 7.9 for electrons, from the masses at the very edges and summed over all polar phonons (thermally averaged masses and one effective phonon, as used for mobility, give other values). The longer polar waves are taken only to lowest order, which no bar covers.

The longer polar waves' part is for a free electron and a free hole, and would be smaller for a bound pair. Its bar is from halving and doubling the masses.

DFT's modes at Γ that aren't safely real are left out of the longer polar waves' part, which no bar covers.

Thermal expansion is left out.

Harmonic motion would pass 25 pm at 75 K, so no harmonic displacements were made above 0 K.

### Wall time and hardware

Phonons by finite displacements in PET-MAD, supercells of 57 atoms: 54 s of wall time on 16 virtual x86-64 CPUs (Intel(R) Xeon(R) Processor), loading included
VASP, r²SCAN+rVV10, self-consistent supercell of 57 atoms: 5 min of wall time in one run, on 60 virtual x86-64 CPUs of shared hosts
VASP, r²SCAN+rVV10, self-consistent supercell of 57 atoms: a median of 12 min of wall time each (8 to 18 over 6 runs, to the nearest minute), on 16 virtual x86-64 CPUs of shared hosts

## Warnings and later runs



Further known sources of error: the mesh of k-points or wave vectors.
